# Band edges against the vacuum: Sc3Si2As3F32, polymorph S1

The nominal charges in Sc3Si2As3F32 are Sc +3, Si +4, As +5 and F -1.

## Set-up

The slabs are cut from polymorph S1, as DFT relaxed it. The slabs are those of the surface energies, with the same indices.

A crystal's levels have no zero of their own, so a slab ties them to the vacuum. A thin slab's own levels are moved by its faces and by confinement, so the crystal's edges are carried into it instead, by the potential at the cores of the atoms in its middle. The ionisation energy runs from the valence top to the vacuum, and the electron affinity from the conduction bottom. Both depend on the face, through its dipole.

## The crystal

In r²SCAN+rVV10 on a 4×3×2 mesh, VASP printed the potential at each atom's core, and the levels at the k-points of the two edges:

```
 average (electrostatic) potential at core
       1-122.0207       2-122.3185       3-122.3964       4-122.9632       5-122.8440
       6-122.1977       7-122.0931       8-122.8529       9-122.9920      10-121.7297
      11-122.6420      12-122.9916      13-122.0025      14-122.3301      15-122.3481
      16-123.1569      17-121.7072      18-121.7936      19-122.8676      20-121.7738
      21-122.1456      22-122.2456      23-122.8402      24-122.0675      25-122.1991
      26-121.9890      27-121.9830      28-121.7367      29-122.1664      30-122.8936
      31-122.0028      32-122.0837      33 -92.5829      34 -91.7569      35-108.2942
      36-108.0883      37-108.0329      38 -44.3923      39 -43.8937      40 -43.8758

 k-point     1 :       0.0000    0.0000    0.0000
  band No.  band energies     occupation 
    153      -3.1746      2.00000
    154      -3.1332      2.00000
    155      -3.0656      2.00000
    156       3.0986      0.00000
    157       3.3237      0.00000
    158       3.4376      0.00000
```

The highest filled level is −3.066 eV and the lowest empty one 3.099, on the crystal's own zero. The band structure of this state, which has more k-points and is given with its DFT results, found its top 0.000 eV above the mesh's, so at −3.066 eV, and a gap of 6.164.

## The (001) face

The slab has 80 atoms in 2 repeats of the crystal, and as cut is 21.0 Å thick. No thicker one was run in DFT.

This is VASP's electrostatic energy of an electron, averaged over planes, on the slab's own zero. Each pair is a height above the slab's middle in Å and the energy in eV.

```
−17.47 4.085; −16.97 4.085; −16.47 4.085; −15.97 4.085; −15.47 4.085; −14.97 4.085; −14.47 4.084; −13.97 4.084; −13.47 4.084; −12.97 4.084; −12.47 4.082; −11.97 4.069; −11.47 3.962; −10.97 2.986; −10.47 −1.346; −9.97 −1.262; −9.47 −6.172; −8.97 −4.993; −8.47 −0.541; −7.97 −1.999; −7.47 −0.069; −6.97 −3.473; −6.47 −9.718; −5.97 −11.942; −5.47 −12.979; −4.97 −6.169; −4.47 −2.358; −3.97 −1.895; −3.47 0.683; −2.97 −0.576; −2.47 −2.829; −1.97 −3.088; −1.47 −4.467; −0.97 0.320; −0.47 2.133; 0.03 −2.780; 0.53 −1.056; 1.03 −5.788; 1.53 −4.909; 2.03 0.560; 2.53 −1.398; 3.03 0.457; 3.53 −3.052; 4.03 −9.266; 4.53 −11.381; 5.03 −12.162; 5.53 −5.223; 6.03 −1.555; 6.53 −1.221; 7.03 1.343; 7.53 −0.134; 8.03 −2.137; 8.53 −3.480; 9.03 −3.444; 9.53 1.723; 10.03 3.747; 10.53 3.354; 11.03 4.840; 11.53 5.095; 12.03 5.123; 12.53 5.127; 13.03 5.128; 13.53 5.128; 14.03 5.128; 14.53 5.128; 15.03 5.128; 15.53 5.128; 16.03 5.128; 16.53 5.128; 17.03 5.128; 17.53 5.128
```

The vacuum level, read 1.5 Å from the cell's edge, is 4.085 eV below the slab and 5.128 above it. It changes by 0.000 eV over the next 0.7 Å inward.

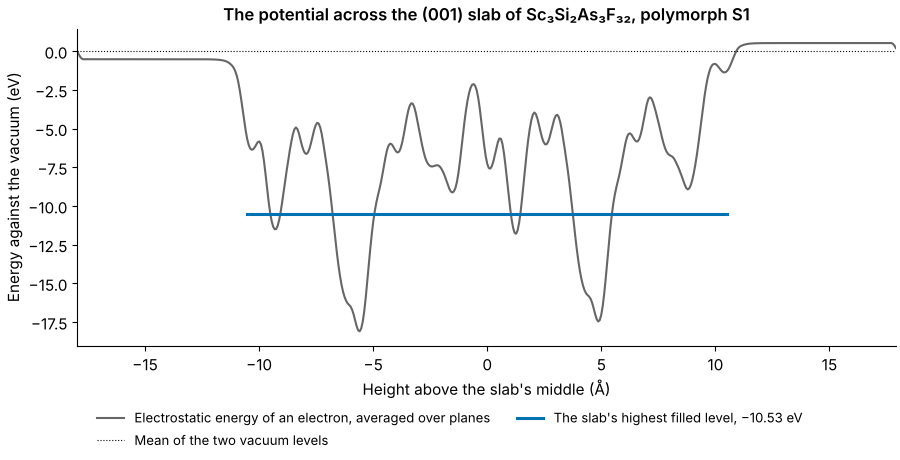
The potential across the (001) slab in r²SCAN+rVV10, with the slab's own highest filled level. The step at the cell's edge is the dipole correction.

VASP printed the potential at each atom's core, and the levels at the k-points of the slab's highest filled one and its lowest empty one:

```
 average (electrostatic) potential at core
       1-125.6332       2-125.6585       3-125.8972       4-125.9841       5-125.9980
       6-125.7237       7-125.8706       8-126.5170       9-126.5025      10-126.7855
      11-125.6451      12-126.5961      13-125.7423      14-125.7735      15-126.2719
      16-125.8491      17-125.8774      18-126.6082      19-126.5071      20-125.4199
      21-126.6178      22-126.4485      23-126.0057      24-126.5059      25-125.5954
      26-125.5236      27-125.2528      28-125.1676      29-125.1103      30-125.6032
      31-125.4397      32-125.2342      33-125.0517      34-125.2253      35-125.6003
      36-125.5184      37-125.5290      38-125.2526      39-125.3705      40-125.9449
      41-125.9409      42-126.2608      43-125.0275      44-125.9488      45-125.0892
      46-125.1243      47-125.6294      48-125.1591      49-125.2312      50-125.9491
      51-125.8432      52-124.7622      53-125.9611      54-125.6895      55-125.3681
      56-125.7135      57-124.9214      58-124.8918      59-124.7485      60-124.6294
      61-124.6044      62-124.8080      63-124.8719      64-124.5788      65 -96.2101
      66 -95.1605      67 -95.7757      68 -94.6467      69-111.7443      70-111.6708
      71-111.9094      72-111.0773      73-110.9748      74-111.2656      75 -47.5464
      76 -48.0208      77 -47.3947      78 -47.0634      79 -47.3666      80 -46.7057

 k-point     1 :       0.0000    0.0000    0.0000
  band No.  band energies     occupation 
    308      -6.1354      2.00000
    309      -6.0577      2.00000
    310      -5.9250      2.00000
    311      -0.5035      0.00000
    312      -0.2609      0.00000
    313      -0.1715      0.00000
```

The potential at each atom's core, in eV, is compared with that at the same site of the crystal. The atoms marked as inner give the shift between the two zeros, and the others show how far the face's influence reaches.

| Atom | Height (Å) | In the slab | In the crystal | Shift | Inner |
| --- | --- | --- | --- | --- | --- |
| F 1 | −10.52 | −125.633 | −121.983 | −3.650 |  |
| F 3 | −10.40 | −125.897 | −122.348 | −3.549 |  |
| F 2 | −10.30 | −125.659 | −121.989 | −3.669 |  |
| F 4 | −9.42 | −125.984 | −122.319 | −3.666 |  |
| F 6 | −9.40 | −125.724 | −122.067 | −3.656 |  |
| As 75 | −9.32 | −47.546 | −43.876 | −3.671 |  |
| F 5 | −9.28 | −125.998 | −122.330 | −3.668 |  |
| Si 65 | −9.27 | −96.210 | −92.583 | −3.627 |  |
| F 7 | −8.85 | −125.871 | −122.199 | −3.671 |  |
| F 8 | −8.07 | −126.517 | −122.840 | −3.677 |  |
| F 9 | −7.85 | −126.502 | −122.853 | −3.650 |  |
| F 10 | −7.85 | −126.785 | −123.157 | −3.629 |  |
| F 11 | −7.04 | −125.645 | −122.002 | −3.643 |  |
| F 12 | −6.83 | −126.596 | −122.963 | −3.633 |  |
| F 13 | −6.49 | −125.742 | −122.093 | −3.649 |  |
| F 14 | −6.40 | −125.773 | −122.146 | −3.628 |  |
| F 15 | −6.32 | −126.272 | −122.642 | −3.630 |  |
| Sc 69 | −6.20 | −111.744 | −108.088 | −3.656 |  |
| Sc 70 | −5.93 | −111.671 | −108.033 | −3.638 |  |
| Sc 71 | −5.63 | −111.909 | −108.294 | −3.615 |  |
| F 16 | −5.60 | −125.849 | −122.198 | −3.651 |  |
| F 18 | −5.42 | −126.608 | −122.992 | −3.617 |  |
| F 17 | −5.42 | −125.877 | −122.246 | −3.632 |  |
| As 76 | −5.35 | −48.021 | −44.392 | −3.629 |  |
| F 19 | −5.33 | −126.507 | −122.868 | −3.639 |  |
| F 20 | −4.73 | −125.420 | −121.774 | −3.646 | yes |
| F 21 | −4.58 | −126.618 | −122.992 | −3.626 | yes |
| F 22 | −3.98 | −126.448 | −122.844 | −3.605 | yes |
| F 23 | −3.87 | −126.006 | −122.396 | −3.609 | yes |
| F 24 | −3.76 | −126.506 | −122.894 | −3.612 | yes |
| F 25 | −2.74 | −125.595 | −122.084 | −3.512 | yes |
| F 26 | −2.62 | −125.524 | −122.021 | −3.503 | yes |
| As 77 | −2.50 | −47.395 | −43.894 | −3.501 | yes |
| F 27 | −2.31 | −125.253 | −121.794 | −3.459 | yes |
| F 28 | −2.00 | −125.168 | −121.737 | −3.431 | yes |
| F 29 | −1.56 | −125.110 | −121.707 | −3.403 | yes |
| F 30 | −1.45 | −125.603 | −122.166 | −3.437 | yes |
| Si 66 | −1.44 | −95.160 | −91.757 | −3.404 | yes |
| F 31 | −1.29 | −125.440 | −122.003 | −3.437 | yes |
| F 32 | −0.04 | −125.234 | −121.983 | −3.251 | yes |
| F 33 | 0.04 | −125.052 | −121.730 | −3.322 | yes |
| F 34 | 0.13 | −125.225 | −121.989 | −3.236 | yes |
| F 35 | 0.15 | −125.600 | −122.348 | −3.252 | yes |
| F 36 | 1.13 | −125.518 | −122.319 | −3.200 | yes |
| F 37 | 1.15 | −125.529 | −122.330 | −3.199 | yes |
| As 78 | 1.15 | −47.063 | −43.876 | −3.188 | yes |
| Si 67 | 1.23 | −95.776 | −92.583 | −3.193 | yes |
| F 38 | 1.25 | −125.253 | −122.067 | −3.185 | yes |
| F 39 | 1.46 | −125.371 | −122.199 | −3.171 | yes |
| F 40 | 2.43 | −125.945 | −122.840 | −3.105 | yes |
| F 41 | 2.62 | −125.941 | −122.853 | −3.088 | yes |
| F 42 | 2.66 | −126.261 | −123.157 | −3.104 | yes |
| F 43 | 3.44 | −125.028 | −122.002 | −3.025 | yes |
| F 44 | 3.66 | −125.949 | −122.963 | −2.986 | yes |
| F 45 | 3.99 | −125.089 | −122.093 | −2.996 | yes |
| F 46 | 4.08 | −125.124 | −122.146 | −2.979 | yes |
| F 47 | 4.17 | −125.629 | −122.642 | −2.987 | yes |
| Sc 72 | 4.29 | −111.077 | −108.088 | −2.989 | yes |
| Sc 73 | 4.54 | −110.975 | −108.033 | −2.942 | yes |
| Sc 74 | 4.84 | −111.266 | −108.294 | −2.971 | yes |
| F 48 | 4.89 | −125.159 | −122.198 | −2.961 | yes |
| F 50 | 5.06 | −125.949 | −122.992 | −2.957 |  |
| F 49 | 5.06 | −125.231 | −122.246 | −2.986 |  |
| As 79 | 5.14 | −47.367 | −44.392 | −2.974 |  |
| F 51 | 5.15 | −125.843 | −122.868 | −2.976 |  |
| F 52 | 5.75 | −124.762 | −121.774 | −2.988 |  |
| F 53 | 5.91 | −125.961 | −122.992 | −2.969 |  |
| F 54 | 6.49 | −125.689 | −122.844 | −2.846 |  |
| F 55 | 6.61 | −125.368 | −122.396 | −2.972 |  |
| F 56 | 6.73 | −125.713 | −122.894 | −2.820 |  |
| F 57 | 7.60 | −124.921 | −122.084 | −2.838 |  |
| As 80 | 7.99 | −46.706 | −43.894 | −2.812 |  |
| F 58 | 8.01 | −124.892 | −122.021 | −2.871 |  |
| F 59 | 8.05 | −124.749 | −121.794 | −2.955 |  |
| F 60 | 8.56 | −124.629 | −121.737 | −2.893 |  |
| F 61 | 8.72 | −124.604 | −121.707 | −2.897 |  |
| Si 68 | 8.95 | −94.647 | −91.757 | −2.890 |  |
| F 62 | 9.00 | −124.808 | −122.166 | −2.642 |  |
| F 63 | 9.19 | −124.872 | −122.003 | −2.869 |  |
| F 64 | 10.45 | −124.579 | −121.730 | −2.849 |  |

The 36 inner atoms' mean shift is −3.264 eV, with a scatter of 0.023 about a slope that, if it went on, would drop 0.80 eV from the middle to a side.

No band edges are taken from this face, since its two sides differ, and its middle holds a field of about 0.08 V/Å, in a slab 21 Å thick. Its own highest filled level lies 10.01 and 11.05 eV under the vacuum below and above.

## The (011) face

The slab has 80 atoms in 2 repeats of the crystal, and as cut is 14.0 Å thick. No thicker one was run in DFT.

This is VASP's electrostatic energy of an electron, averaged over planes, on the slab's own zero. Each pair is a height above the slab's middle in Å and the energy in eV.

```
−13.95 4.241; −13.45 4.241; −12.95 4.241; −12.45 4.241; −11.95 4.241; −11.45 4.241; −10.95 4.241; −10.45 4.241; −9.95 4.240; −9.45 4.240; −8.95 4.238; −8.45 4.228; −7.95 4.154; −7.45 3.447; −6.95 1.626; −6.45 1.032; −5.95 −0.051; −5.45 −1.379; −4.95 −4.350; −4.45 −2.294; −3.95 −3.655; −3.45 −2.120; −2.95 −4.891; −2.45 −7.511; −1.95 −7.331; −1.45 −6.746; −0.95 −1.889; −0.45 −3.092; 0.05 −3.396; 0.55 −2.035; 1.05 −2.839; 1.55 −5.322; 2.05 −3.195; 2.55 −3.409; 3.05 −2.704; 3.55 −6.282; 4.05 −6.461; 4.55 −7.685; 5.05 −6.579; 5.55 −4.457; 6.05 −2.129; 6.55 −1.032; 7.05 0.673; 7.55 1.977; 8.05 2.702; 8.55 2.777; 9.05 2.786; 9.55 2.786; 10.05 2.786; 10.55 2.786; 11.05 2.785; 11.55 2.785; 12.05 2.785; 12.55 2.785; 13.05 2.784; 13.55 2.784; 14.05 2.784
```

The vacuum level, read 1.5 Å from the cell's edge, is 4.241 eV below the slab and 2.785 above it. It changes by 0.000 eV over the next 0.7 Å inward.

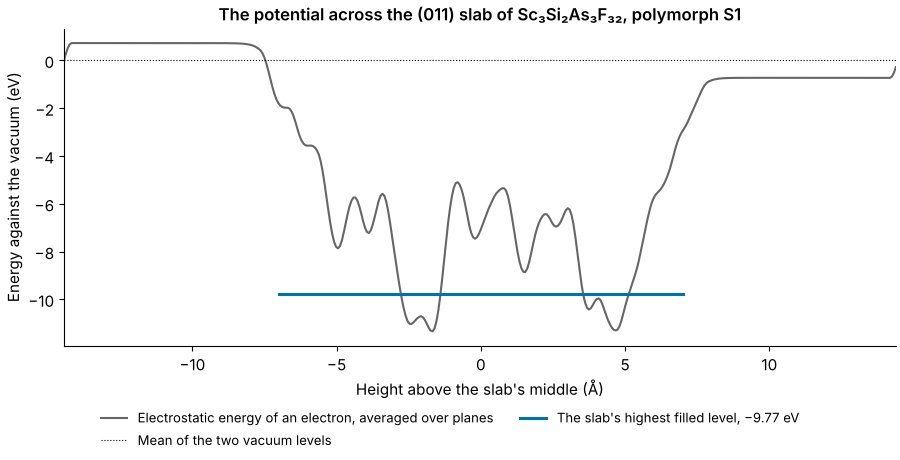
The potential across the (011) slab in r²SCAN+rVV10, with the slab's own highest filled level. The step at the cell's edge is the dipole correction.

VASP printed the potential at each atom's core, and the levels at the k-points of the slab's highest filled one and its lowest empty one:

```
 average (electrostatic) potential at core
       1-125.5345       2-124.0459       3-125.7566       4-126.1633       5-125.6379
       6-126.1691       7-126.1603       8-126.3803       9-125.6211      10-126.2466
      11-125.6902      12-126.0337      13-126.2000      14-125.3764      15-125.7104
      16-125.7464      17-126.8273      18-125.7831      19-126.2827      20-126.8168
      21-125.9898      22-125.8913      23-126.1461      24-126.7180      25-126.2336
      26-125.8732      27-126.8261      28-125.9031      29-126.8220      30-127.2630
      31-126.2208      32-126.5490      33-126.4438      34-127.0633      35-127.5235
      36-126.3198      37-126.9262      38-127.0668      39-127.0934      40-127.5983
      41-127.0246      42-127.9626      43-127.3336      44-126.8307      45-127.1631
      46-126.8104      47-126.5989      48-126.5278      49-127.9100      50-127.1826
      51-126.9205      52-127.6388      53-127.0809      54-127.2348      55-126.8682
      56-127.8162      57-126.8801      58-126.7111      59-127.8268      60-126.5882
      61-126.9868      62-127.5999      63-126.9228      64-127.0673      65 -96.3840
      66 -95.8128      67 -97.3515      68 -96.6214      69-110.8317      70-112.0185
      71-111.8452      72-113.0160      73-113.2244      74-113.1842      75 -47.5230
      76 -48.0044      77 -48.0088      78 -48.8855      79 -48.6602      80 -48.8480

 k-point     1 :       0.0000    0.0000    0.0000
  band No.  band energies     occupation 
    308      -6.7695      2.00000
    309      -6.4748      2.00000
    310      -6.2574      2.00000
    311      -1.6727      0.00000
    312      -1.6087      0.00000
    313      -1.4040      0.00000

 k-point     2 :       0.5000    0.0000    0.0000
  band No.  band energies     occupation 
    308      -6.7494      2.00000
    309      -6.4731      2.00000
    310      -6.2856      2.00000
    311      -1.7102      0.00000
    312      -1.6015      0.00000
    313      -1.4057      0.00000
```

The potential at each atom's core, in eV, is compared with that at the same site of the crystal. The atoms marked as inner give the shift between the two zeros, and the others show how far the face's influence reaches.

| Atom | Height (Å) | In the slab | In the crystal | Shift | Inner |
| --- | --- | --- | --- | --- | --- |
| F 1 | −7.03 | −125.534 | −122.868 | −2.667 |  |
| F 2 | −6.98 | −124.046 | −122.840 | −1.206 |  |
| F 3 | −6.39 | −125.757 | −122.642 | −3.115 |  |
| F 4 | −6.06 | −126.163 | −122.963 | −3.200 |  |
| As 75 | −5.65 | −47.523 | −44.392 | −3.131 |  |
| Sc 69 | −5.23 | −110.832 | −108.088 | −2.743 |  |
| F 7 | −5.09 | −126.160 | −122.319 | −3.842 |  |
| F 5 | −5.01 | −125.638 | −122.396 | −3.242 |  |
| F 6 | −4.98 | −126.169 | −122.330 | −3.839 |  |
| F 8 | −4.77 | −126.380 | −122.992 | −3.388 |  |
| F 9 | −4.62 | −125.621 | −122.002 | −3.619 |  |
| Si 65 | −4.22 | −96.384 | −92.583 | −3.801 |  |
| F 10 | −4.14 | −126.247 | −122.992 | −3.255 |  |
| F 11 | −3.89 | −125.690 | −122.093 | −3.597 |  |
| F 13 | −3.84 | −126.200 | −122.348 | −3.852 |  |
| F 14 | −3.77 | −125.376 | −121.774 | −3.603 |  |
| F 12 | −3.73 | −126.034 | −121.989 | −4.045 |  |
| F 15 | −3.14 | −125.710 | −121.737 | −3.974 |  |
| Sc 70 | −2.92 | −112.019 | −108.294 | −3.724 |  |
| F 16 | −2.91 | −125.746 | −121.707 | −4.039 |  |
| F 17 | −2.88 | −126.827 | −123.157 | −3.670 |  |
| F 18 | −2.61 | −125.783 | −122.146 | −3.638 |  |
| F 19 | −2.47 | −126.283 | −122.199 | −4.084 | yes |
| F 20 | −2.36 | −126.817 | −122.853 | −3.964 | yes |
| F 21 | −2.30 | −125.990 | −122.021 | −3.969 | yes |
| Si 66 | −2.14 | −95.813 | −91.757 | −4.056 | yes |
| As 76 | −2.11 | −48.004 | −43.876 | −4.129 | yes |
| Sc 71 | −1.97 | −111.845 | −108.033 | −3.812 | yes |
| F 22 | −1.81 | −125.891 | −122.246 | −3.646 | yes |
| F 23 | −1.73 | −126.146 | −121.983 | −4.163 | yes |
| F 24 | −1.63 | −126.718 | −122.894 | −3.824 | yes |
| F 25 | −1.56 | −126.234 | −122.067 | −4.166 | yes |
| F 26 | −1.43 | −125.873 | −121.794 | −4.080 | yes |
| F 27 | −1.40 | −126.826 | −122.844 | −3.982 | yes |
| F 28 | −1.09 | −125.903 | −121.730 | −4.173 | yes |
| As 77 | −0.78 | −48.009 | −43.894 | −4.115 | yes |
| F 29 | −0.56 | −126.822 | −122.868 | −3.954 | yes |
| F 30 | −0.38 | −127.263 | −122.840 | −4.423 | yes |
| F 31 | −0.32 | −126.221 | −122.003 | −4.218 | yes |
| F 32 | −0.11 | −126.549 | −122.198 | −4.351 | yes |
| F 33 | −0.06 | −126.444 | −122.166 | −4.277 | yes |
| F 34 | −0.01 | −127.063 | −122.642 | −4.421 | yes |
| F 35 | 0.35 | −127.523 | −122.963 | −4.560 | yes |
| F 36 | 0.56 | −126.320 | −122.084 | −4.236 | yes |
| As 78 | 0.85 | −48.886 | −44.392 | −4.493 | yes |
| Sc 72 | 1.25 | −113.016 | −108.088 | −4.928 | yes |
| F 37 | 1.35 | −126.926 | −122.396 | −4.530 | yes |
| F 38 | 1.46 | −127.067 | −122.330 | −4.737 | yes |
| F 39 | 1.47 | −127.093 | −122.319 | −4.775 | yes |
| F 40 | 1.74 | −127.598 | −122.992 | −4.606 | yes |
| F 41 | 1.84 | −127.025 | −122.002 | −5.022 | yes |
| Si 67 | 2.27 | −97.352 | −92.583 | −4.769 | yes |
| F 42 | 2.29 | −127.963 | −122.992 | −4.971 | yes |
| F 43 | 2.63 | −127.334 | −122.093 | −5.240 |  |
| F 45 | 2.80 | −127.163 | −122.348 | −4.815 |  |
| F 46 | 2.80 | −126.810 | −121.774 | −5.037 |  |
| F 48 | 3.51 | −126.528 | −121.707 | −4.821 |  |
| F 49 | 3.56 | −127.910 | −123.157 | −4.753 |  |
| F 52 | 3.58 | −127.639 | −122.853 | −4.786 |  |
| Sc 73 | 3.60 | −113.224 | −108.294 | −4.930 |  |
| F 47 | 3.61 | −126.599 | −121.737 | −4.862 |  |
| F 44 | 3.85 | −126.831 | −121.989 | −4.842 |  |
| F 50 | 4.05 | −127.183 | −122.146 | −5.037 |  |
| Si 68 | 4.44 | −96.621 | −91.757 | −4.864 |  |
| F 53 | 4.45 | −127.081 | −122.021 | −5.060 |  |
| Sc 74 | 4.47 | −113.184 | −108.033 | −5.151 |  |
| F 54 | 4.70 | −127.235 | −122.246 | −4.989 |  |
| F 51 | 4.73 | −126.921 | −122.199 | −4.721 |  |
| As 79 | 4.94 | −48.660 | −43.876 | −4.784 |  |
| F 56 | 4.99 | −127.816 | −122.894 | −4.923 |  |
| F 57 | 5.12 | −126.880 | −122.067 | −4.813 |  |
| F 58 | 5.13 | −126.711 | −121.794 | −4.918 |  |
| F 59 | 5.53 | −127.827 | −122.844 | −4.983 |  |
| F 60 | 5.54 | −126.588 | −121.730 | −4.859 |  |
| F 62 | 5.89 | −127.600 | −122.198 | −5.402 |  |
| As 80 | 5.96 | −48.848 | −43.894 | −4.954 |  |
| F 61 | 6.25 | −126.987 | −122.003 | −4.984 |  |
| F 55 | 6.38 | −126.868 | −121.983 | −4.885 |  |
| F 63 | 6.81 | −126.923 | −122.166 | −4.756 |  |
| F 64 | 7.25 | −127.067 | −122.084 | −4.984 |  |

The 31 inner atoms' mean shift is −4.304 eV, with a scatter of 0.160 about a slope that, if it went on, would drop 1.48 eV from the middle to a side.

No band edges are taken from this face, since its two sides differ, and its middle holds a field of about 0.2 V/Å, in a slab 14 Å thick. Its own highest filled level lies 10.50 and 9.04 eV under the vacuum below and above.

## The (100) face

The slab has 80 atoms in 2 repeats of the crystal, and as cut is 15.2 Å thick. No thicker one was run in DFT.

This is VASP's electrostatic energy of an electron, averaged over planes, on the slab's own zero. Each pair is a height above the slab's middle in Å and the energy in eV.

```
−14.56 1.627; −14.06 1.627; −13.56 1.628; −13.06 1.628; −12.56 1.628; −12.06 1.628; −11.56 1.628; −11.06 1.628; −10.56 1.629; −10.06 1.629; −9.56 1.627; −9.06 1.613; −8.56 1.497; −8.06 0.586; −7.56 0.119; −7.06 −2.015; −6.56 −5.098; −6.06 −7.582; −5.56 −5.118; −5.06 −4.470; −4.56 −2.672; −4.06 −4.024; −3.56 −7.249; −3.06 −9.455; −2.56 −7.173; −2.06 −4.587; −1.56 −2.475; −1.06 −4.088; −0.56 −2.533; −0.06 −2.112; 0.44 −3.994; 0.94 −5.008; 1.44 −5.045; 1.94 −1.457; 2.44 −2.545; 2.94 −4.394; 3.44 −7.113; 3.94 −6.197; 4.44 −3.097; 4.94 −1.130; 5.44 −1.276; 5.94 1.165; 6.44 3.547; 6.94 3.956; 7.44 4.558; 7.94 5.092; 8.44 5.145; 8.94 5.154; 9.44 5.157; 9.94 5.158; 10.44 5.159; 10.94 5.159; 11.44 5.159; 11.94 5.158; 12.44 5.158; 12.94 5.157; 13.44 5.157; 13.94 5.157; 14.44 5.156
```

The vacuum level, read 1.5 Å from the cell's edge, is 1.628 eV below the slab and 5.157 above it. It changes by 0.000 eV over the next 0.7 Å inward.

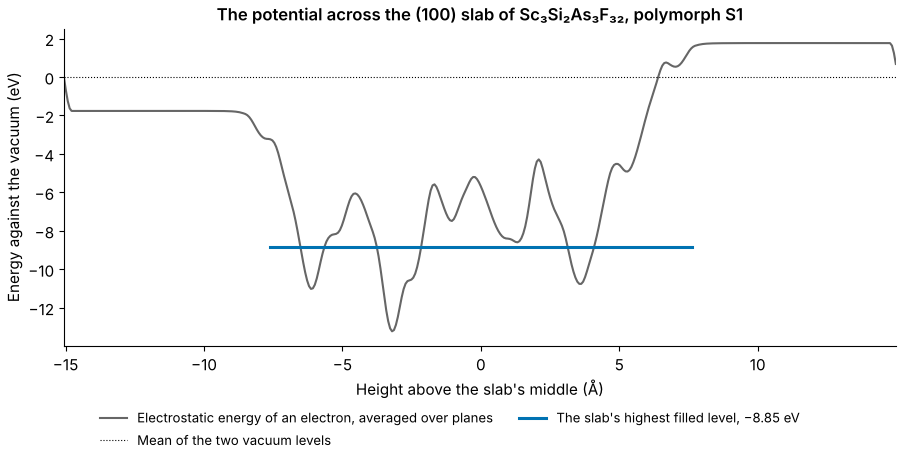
The potential across the (100) slab in r²SCAN+rVV10, with the slab's own highest filled level. The step at the cell's edge is the dipole correction.

VASP printed the potential at each atom's core, and the levels at the k-points of the slab's highest filled one and its lowest empty one:

```
 average (electrostatic) potential at core
       1-126.4659       2-128.1509       3-128.2211       4-128.2474       5-129.2682
       6-129.0431       7-128.2618       8-127.6008       9-127.4812      10-127.4461
      11-127.3973      12-128.0557      13-127.4224      14-128.2488      15-127.8629
      16-128.0949      17-128.1888      18-128.2132      19-127.8646      20-127.2276
      21-128.2901      22-127.1074      23-127.0908      24-127.0525      25-126.9333
      26-128.2587      27-127.2522      28-127.1970      29-127.4452      30-127.4447
      31-127.5219      32-126.6965      33-125.7419      34-125.6488      35-126.2260
      36-126.5201      37-126.8911      38-125.5357      39-126.0421      40-124.7800
      41-125.0035      42-125.0555      43-124.9340      44-125.1913      45-125.3936
      46-125.6919      47-124.6992      48-126.0292      49-125.5862      50-125.8307
      51-124.8511      52-125.2574      53-125.8673      54-124.8296      55-124.7995
      56-125.1438      57-125.1154      58-125.7588      59-123.1778      60-124.7221
      61-125.8386      62-124.9934      63-125.1177      64-125.1189      65 -98.3953
      66 -98.5270      67 -95.5473      68 -96.2349      69-112.8914      70-113.4945
      71-113.2814      72-111.9097      73-110.9233      74-109.9338      75 -49.0800
      76 -48.9633      77 -48.9631      78 -46.6574      79 -47.0174      80 -47.0116

 k-point     4 :       0.5000    0.5000    0.0000
  band No.  band energies     occupation 
    308      -5.9171      2.00000
    309      -5.5178      2.00000
    310      -5.4595      2.00000
    311      -1.9496      0.00000
    312      -1.6784      0.00000
    313      -1.6456      0.00000

 k-point     1 :       0.0000    0.0000    0.0000
  band No.  band energies     occupation 
    308      -5.9165      2.00000
    309      -5.5193      2.00000
    310      -5.4773      2.00000
    311      -1.9538      0.00000
    312      -1.8814      0.00000
    313      -1.7973      0.00000
```

The potential at each atom's core, in eV, is compared with that at the same site of the crystal. The atoms marked as inner give the shift between the two zeros, and the others show how far the face's influence reaches.

| Atom | Height (Å) | In the slab | In the crystal | Shift | Inner |
| --- | --- | --- | --- | --- | --- |
| F 1 | −7.86 | −126.466 | −122.894 | −3.572 |  |
| F 2 | −7.06 | −128.151 | −121.730 | −6.421 |  |
| F 3 | −6.88 | −128.221 | −121.737 | −6.484 |  |
| F 6 | −6.42 | −129.043 | −121.794 | −7.250 |  |
| Si 65 | −6.25 | −98.395 | −91.757 | −6.638 |  |
| F 4 | −6.23 | −128.247 | −122.330 | −5.917 |  |
| F 5 | −6.14 | −129.268 | −123.157 | −6.111 |  |
| Sc 69 | −6.07 | −112.891 | −108.294 | −4.597 |  |
| F 7 | −5.87 | −128.262 | −122.348 | −5.914 |  |
| Si 66 | −5.52 | −98.527 | −92.583 | −5.944 |  |
| F 8 | −5.23 | −127.601 | −122.246 | −5.355 |  |
| F 10 | −5.18 | −127.446 | −122.002 | −5.444 |  |
| F 9 | −4.93 | −127.481 | −121.774 | −5.707 |  |
| F 12 | −4.76 | −128.056 | −121.707 | −6.349 |  |
| F 11 | −4.37 | −127.397 | −122.067 | −5.330 |  |
| F 13 | −4.13 | −127.422 | −122.166 | −5.256 |  |
| F 14 | −3.99 | −128.249 | −122.319 | −5.930 |  |
| F 15 | −3.66 | −127.863 | −122.198 | −5.665 |  |
| Sc 70 | −3.45 | −113.495 | −108.088 | −5.406 |  |
| F 17 | −3.27 | −128.189 | −122.853 | −5.336 |  |
| F 16 | −3.27 | −128.095 | −122.844 | −5.251 |  |
| F 19 | −3.23 | −127.865 | −122.093 | −5.771 |  |
| Sc 71 | −3.20 | −113.281 | −108.033 | −5.249 |  |
| F 18 | −3.08 | −128.213 | −122.840 | −5.373 |  |
| F 20 | −2.73 | −127.228 | −122.084 | −5.144 | yes |
| As 75 | −2.70 | −49.080 | −43.876 | −5.204 | yes |
| As 76 | −2.53 | −48.963 | −43.894 | −5.070 | yes |
| F 21 | −2.47 | −128.290 | −122.992 | −5.298 | yes |
| F 22 | −2.41 | −127.107 | −121.989 | −5.118 | yes |
| F 23 | −2.27 | −127.091 | −121.983 | −5.108 | yes |
| F 24 | −2.26 | −127.052 | −122.021 | −5.032 | yes |
| F 25 | −1.73 | −126.933 | −122.003 | −4.931 | yes |
| F 26 | −1.29 | −128.259 | −122.963 | −5.296 | yes |
| F 27 | −1.26 | −127.252 | −122.146 | −5.107 | yes |
| F 28 | −1.16 | −127.197 | −122.199 | −4.998 | yes |
| F 29 | −0.90 | −127.445 | −122.894 | −4.552 | yes |
| F 30 | −0.83 | −127.445 | −122.868 | −4.577 | yes |
| As 77 | −0.72 | −48.963 | −44.392 | −4.571 | yes |
| F 31 | −0.70 | −127.522 | −122.992 | −4.530 | yes |
| F 32 | −0.33 | −126.697 | −122.396 | −4.300 | yes |
| F 33 | 0.28 | −125.742 | −121.730 | −4.012 | yes |
| Sc 72 | 0.35 | −111.910 | −108.294 | −3.615 | yes |
| F 34 | 0.35 | −125.649 | −121.737 | −3.912 | yes |
| F 35 | 0.63 | −126.226 | −122.330 | −3.896 | yes |
| F 36 | 0.90 | −126.520 | −122.642 | −3.878 | yes |
| F 37 | 0.96 | −126.891 | −123.157 | −3.734 | yes |
| F 38 | 1.04 | −125.536 | −121.794 | −3.742 | yes |
| Si 67 | 1.04 | −95.547 | −91.757 | −3.790 | yes |
| F 39 | 1.49 | −126.042 | −122.348 | −3.694 | yes |
| Si 68 | 1.53 | −96.235 | −92.583 | −3.652 | yes |
| F 40 | 1.57 | −124.780 | −122.246 | −2.534 | yes |
| F 41 | 1.58 | −125.004 | −121.774 | −3.230 | yes |
| F 42 | 1.64 | −125.055 | −122.002 | −3.053 | yes |
| F 43 | 2.34 | −124.934 | −122.067 | −2.867 | yes |
| F 52 | 2.48 | −125.257 | −122.084 | −3.174 |  |
| F 44 | 2.53 | −125.191 | −121.707 | −3.484 | yes |
| F 45 | 2.62 | −125.394 | −122.166 | −3.227 | yes |
| F 46 | 3.00 | −125.692 | −122.319 | −3.373 |  |
| F 47 | 3.01 | −124.699 | −122.198 | −2.502 |  |
| Sc 73 | 3.17 | −110.923 | −108.088 | −2.835 |  |
| F 48 | 3.37 | −126.029 | −122.844 | −3.185 |  |
| F 49 | 3.55 | −125.586 | −122.853 | −2.733 |  |
| F 50 | 3.63 | −125.831 | −122.840 | −2.990 |  |
| Sc 74 | 3.67 | −109.934 | −108.033 | −1.901 |  |
| As 79 | 3.71 | −47.017 | −43.894 | −3.124 |  |
| F 51 | 3.83 | −124.851 | −122.093 | −2.758 |  |
| F 53 | 3.87 | −125.867 | −122.992 | −2.875 |  |
| As 78 | 4.03 | −46.657 | −43.876 | −2.782 |  |
| F 57 | 4.19 | −125.115 | −122.003 | −3.113 |  |
| F 55 | 4.33 | −124.799 | −121.983 | −2.816 |  |
| F 54 | 4.41 | −124.830 | −121.989 | −2.841 |  |
| F 61 | 4.88 | −125.839 | −122.868 | −2.971 |  |
| F 56 | 5.05 | −125.144 | −122.021 | −3.123 |  |
| F 58 | 5.27 | −125.759 | −122.963 | −2.796 |  |
| F 59 | 5.45 | −123.178 | −122.146 | −1.032 |  |
| F 60 | 5.58 | −124.722 | −122.199 | −2.523 |  |
| As 80 | 5.60 | −47.012 | −44.392 | −2.619 |  |
| F 63 | 5.61 | −125.118 | −122.396 | −2.721 |  |
| F 62 | 6.11 | −124.993 | −122.992 | −2.002 |  |
| F 64 | 7.09 | −125.119 | −122.642 | −2.477 |  |

The 32 inner atoms' mean shift is −4.224 eV, with a scatter of 0.272 about a slope that, if it went on, would drop 3.40 eV from the middle to a side.

No band edges are taken from this face, since its two sides differ, and its middle holds a field of about 0.4 V/Å, in a slab 15 Å thick. Its own highest filled level lies 7.09 and 10.62 eV under the vacuum below and above.

## Limits

The faces are clean and in vacuum. Water, adsorbates or another termination add dipoles, which would move these levels. Spin–orbit coupling is left out, and would move an edge that lies on a heavy element. (001) gives no band edges, since its two sides differ, and its middle holds a field of about 0.08 V/Å, in a slab 21 Å thick. (011) gives no band edges, since its two sides differ, and its middle holds a field of about 0.2 V/Å, in a slab 14 Å thick. (100) gives no band edges, since its two sides differ, and its middle holds a field of about 0.4 V/Å, in a slab 15 Å thick.
